# Carrier masses and polarons: LiScAlPbBr9, polymorph F1

The bands are VASP's, in r²SCAN, with a Hubbard U where the polymorph has one.

The nominal charges in LiScAlPbBr9 are Li +1, Sc +3, Al +3, Pb +2 and Br -1.

## Carrier masses and polarons of LiScAlPbBr9 (F1)

The values are those of state F1-1, which stands for the polymorph.

### The bands

The cell, in Å, is the one relaxed in r²SCAN+rVV10, with 52 atoms. Tensors below are in its Cartesian frame, directions in square brackets are the nearest short multiples of its vectors, within 8°, and k-points are fractions of its reciprocal vectors.

```
    6.8191     0.0000     0.0000
    0.5598    14.8067     0.0000
    2.6946     1.6424    15.9710
```

The density was found in r²SCAN without spin–orbit coupling, in VASP, with plane waves to 500 eV on a 4×2×2 mesh. rVV10, which serves the forces, is left out.

VASP printed these iterations, with the energy, its change and the residuals:

```
       N       E                     dE             d eps       ncg     rms          rms(c)
DAV:   1    -0.879617625314E+03   -0.87962E+03   -0.85034E+00  7905   0.105E+01    0.366E+00
DAV:   2    -0.879540823262E+03    0.76802E-01   -0.76790E-01  9375   0.485E+00    0.254E+00
DAV:   3    -0.879539295404E+03    0.15279E-02   -0.18259E-01  9270   0.138E+00    0.137E+00
DAV:   4    -0.879544919381E+03   -0.56240E-02   -0.34662E-02 10305   0.686E-01    0.256E-01
DAV:   5    -0.879543373744E+03    0.15456E-02   -0.75215E-03  9360   0.269E-01    0.192E-01
DAV:   6    -0.879543523748E+03   -0.15000E-03   -0.22253E-03  8445   0.132E-01    0.599E-02
DAV:   7    -0.879543504200E+03    0.19548E-04   -0.30648E-04  6390   0.621E-02    0.593E-02
DAV:   8    -0.879543569106E+03   -0.64906E-04   -0.11473E-04  4590   0.457E-02    0.151E-02
DAV:   9    -0.879543547049E+03    0.22057E-04   -0.40451E-05  4290   0.708E-02    0.881E-03
DAV:  10    -0.879543547158E+03   -0.10947E-06   -0.12788E-05  4065   0.209E-02
   1 F= -.87954355E+03 E0= -.87954355E+03  d E =-.175250E-87
```

Transport needs the bands' slopes within a few kT of each edge, which a uniform mesh smooths over where a valley is narrow. So the levels were found on a 6×4×4 mesh. No band bends sharply enough near an edge to need a finer spacing there. The mesh has 52 distinct k-points. 41 valence and 16 conduction bands come within 1.2 eV of the edges, and BoltzTraP2 fitted each by a Fourier series that reaches 118 Å in real space. The density, the levels and the fit took 4551 s on 60 CPUs (Intel Xeon).

These are the levels in eV that VASP returned at those k-points, beginning with the nearest to either edge. V1 is the highest valence level and C1 the lowest conduction level.

| k | V3 | V2 | V1 | C1 | C2 | C3 |
| --- | --- | --- | --- | --- | --- | --- |
| (0.5, 0, 0.5) | −0.6034 | −0.5747 | −0.4841 | 3.0527 | 3.0650 | 3.1072 |
| (0.5, 0, 0.25) | −0.6061 | −0.5718 | −0.4868 | 3.0534 | 3.0643 | 3.1069 |
| (0.5, 0, 0) | −0.6089 | −0.5688 | −0.4897 | 3.0542 | 3.0635 | 3.1066 |
| (0.5, 0.25, −0.25) | −0.6232 | −0.5692 | −0.5031 | 3.0550 | 3.0624 | 3.1052 |
| (0.5, 0.25, 0.5) | −0.6152 | −0.5715 | −0.5003 | 3.0553 | 3.0625 | 3.1044 |
| (0.5, 0.25, 0) | −0.6230 | −0.5627 | −0.5006 | 3.0561 | 3.0614 | 3.1050 |
| (0.5, 0.25, 0.25) | −0.6153 | −0.5656 | −0.4975 | 3.0564 | 3.0616 | 3.1043 |
| (0.167, −0.25, 0) | −0.5106 | −0.4979 | −0.4094 | 3.0985 | 3.0995 | 3.1359 |
| (0.167, 0.5, −0.25) | −0.5289 | −0.4783 | −0.4103 | 3.0985 | 3.0995 | 3.1343 |
| (0.5, 0.5, 0.25) | −0.6393 | −0.5363 | −0.5328 | 3.0582 | 3.0598 | 3.1059 |
| (0.5, 0.5, 0) | −0.6504 | −0.5308 | −0.5303 | 3.0585 | 3.0590 | 3.1072 |
| (0.167, −0.25, −0.25) | −0.5090 | −0.4992 | −0.4109 | 3.0959 | 3.0965 | 3.1348 |
| (0.5, 0.5, 0.5) | −0.6415 | −0.5390 | −0.5386 | 3.0590 | 3.0595 | 3.1046 |
| (0, 0, 0) | −0.5454 | −0.5035 | −0.4117 | 3.1005 | 3.1052 | 3.1365 |
| (0.167, 0.5, 0) | −0.5263 | −0.4819 | −0.4118 | 3.0996 | 3.1027 | 3.1362 |
| (0.167, 0.5, 0.5) | −0.5263 | −0.4832 | −0.4151 | 3.0977 | 3.0986 | 3.1345 |
| (0.167, 0.5, 0.25) | −0.5237 | −0.4869 | −0.4166 | 3.0989 | 3.1019 | 3.1366 |
| (0.167, −0.25, 0.25) | −0.5105 | −0.5022 | −0.4173 | 3.0992 | 3.0994 | 3.1358 |
| (0.167, −0.25, 0.5) | −0.5092 | −0.5035 | −0.4191 | 3.0962 | 3.0966 | 3.1347 |
| (0, 0, 0.25) | −0.5385 | −0.5037 | −0.4217 | 3.0987 | 3.1060 | 3.1342 |
| (0.167, 0, 0) | −0.5148 | −0.4802 | −0.4244 | 3.1016 | 3.1035 | 3.1285 |
| (0.167, 0, −0.25) | −0.5130 | −0.4813 | −0.4261 | 3.0988 | 3.1018 | 3.1275 |
| (0.333, 0, −0.25) | −0.5881 | −0.5069 | −0.4774 | 3.0760 | 3.0841 | 3.1131 |
| (0, 0.25, 0) | −0.5234 | −0.4896 | −0.4285 | 3.0993 | 3.1038 | 3.1419 |
| (0.333, 0, 0.5) | −0.5989 | −0.5135 | −0.4765 | 3.0763 | 3.0847 | 3.1134 |
| (0.333, 0.5, −0.25) | −0.5670 | −0.5447 | −0.4568 | 3.0776 | 3.0835 | 3.1156 |
| (0.333, −0.25, 0.5) | −0.5746 | −0.5154 | −0.4884 | 3.0777 | 3.0796 | 3.1115 |
| (0.333, 0, 0) | −0.5787 | −0.5092 | −0.4781 | 3.0782 | 3.0833 | 3.1133 |
| (0.333, 0.25, −0.25) | −0.5744 | −0.5395 | −0.4550 | 3.0783 | 3.0855 | 3.1147 |
| (0.333, 0, 0.25) | −0.5896 | −0.5165 | −0.4773 | 3.0784 | 3.0839 | 3.1137 |
| (0.333, 0.5, 0) | −0.5660 | −0.5439 | −0.4526 | 3.0785 | 3.0825 | 3.1161 |
| (0.333, −0.25, −0.25) | −0.5694 | −0.5118 | −0.4825 | 3.0785 | 3.0790 | 3.1115 |
| (0.333, −0.25, 0.25) | −0.5700 | −0.5160 | −0.4859 | 3.0786 | 3.0801 | 3.1118 |
| (0.333, −0.25, 0) | −0.5668 | −0.5127 | −0.4795 | 3.0790 | 3.0799 | 3.1118 |
| (0.333, 0.5, 0.5) | −0.5628 | −0.5539 | −0.4614 | 3.0792 | 3.0824 | 3.1145 |
| (0.333, 0.25, 0.5) | −0.5725 | −0.5500 | −0.4552 | 3.0801 | 3.0854 | 3.1142 |
| (0.333, 0.25, 0) | −0.5739 | −0.5422 | −0.4528 | 3.0802 | 3.0840 | 3.1148 |
| (0.333, 0.5, 0.25) | −0.5618 | −0.5526 | −0.4570 | 3.0802 | 3.0815 | 3.1150 |
| (0, 0.25, 0.25) | −0.5222 | −0.4886 | −0.4326 | 3.0970 | 3.1008 | 3.1399 |
| (0, 0.25, −0.25) | −0.5218 | −0.4899 | −0.4329 | 3.0973 | 3.1050 | 3.1377 |
| (0.167, 0, 0.25) | −0.5218 | −0.4817 | −0.4330 | 3.1030 | 3.1036 | 3.1281 |
| (0, 0, 0.5) | −0.5308 | −0.5038 | −0.4336 | 3.0968 | 3.1072 | 3.1298 |
| (0.333, 0.25, 0.25) | −0.5719 | −0.5533 | −0.4530 | 3.0820 | 3.0839 | 3.1143 |
| (0.167, 0, 0.5) | −0.5215 | −0.4829 | −0.4345 | 3.1007 | 3.1013 | 3.1272 |
| (0, 0.25, 0.5) | −0.5212 | −0.4889 | −0.4372 | 3.0951 | 3.1019 | 3.1373 |
| (0.167, 0.25, −0.25) | −0.5383 | −0.4435 | −0.4402 | 3.1028 | 3.1052 | 3.1269 |
| (0.167, 0.25, 0) | −0.5338 | −0.4495 | −0.4413 | 3.1032 | 3.1077 | 3.1291 |
| (0.167, 0.25, 0.5) | −0.5499 | −0.4497 | −0.4418 | 3.1019 | 3.1056 | 3.1253 |
| (0.167, 0.25, 0.25) | −0.5436 | −0.4562 | −0.4429 | 3.1023 | 3.1077 | 3.1281 |
| (0, 0.5, 0.5) | −0.5536 | −0.4573 | −0.4572 | 3.0956 | 3.0958 | 3.1437 |
| (0, 0.5, 0.25) | −0.5492 | −0.4582 | −0.4579 | 3.0972 | 3.0989 | 3.1440 |
| (0, 0.5, 0) | −0.5484 | −0.4590 | −0.4589 | 3.1003 | 3.1006 | 3.1477 |

BoltzTraP2 returned −0.4050 eV for the valence band's top and 3.0527 eV for the conduction band's bottom. Their difference is a gap of 3.458 eV, against 3.455 eV in the run that relaxed the cell, which had rVV10 and other settings. A semilocal gap is too narrow, and a hybrid functional widens it by mixing in exact exchange. In separate runs in our DFT code, the dielectric-dependent hybrid of r²SCAN made this state's gap 2.088 eV wider than r²SCAN did, so for transport the two sides were moved that much further apart. That matters only for carriers that heat excites across it, and leaves the masses as they are.

A series can swing between its points, so 40 further k-points beside the edges were calculated and kept out of the fit:

| k | V1 calculated | V1 fitted | C1 calculated | C1 fitted |
| --- | --- | --- | --- | --- |
| (0.005, −0.018, −0.011) | −0.4117 | −0.4117 | 3.1005 | 3.1005 |
| (−0.026, −0.013, 0.028) | −0.4122 | −0.4125 | 3.1006 | 3.1006 |
| (−0.016, 0.048, −0.071) | −0.4128 | −0.4127 | 3.1003 | 3.1003 |
| (−0.068, 0.088, 0.057) | −0.4107 | −0.4098 | 3.1006 | 3.1001 |
| (0.171, 0.482, −0.011) | −0.4126 | −0.4127 | 3.0997 | 3.0997 |
| (0.14, 0.487, 0.028) | −0.4166 | −0.4195 | 3.1001 | 3.1005 |
| (0.15, −0.452, −0.071) | −0.4091 | −0.4101 | 3.0992 | 3.0992 |
| (0.099, −0.412, 0.057) | −0.4183 | −0.4254 | 3.1004 | 3.0998 |
| (0.171, 0.482, −0.261) | −0.4114 | −0.4115 | 3.0987 | 3.0986 |
| (0.14, 0.487, −0.222) | −0.4138 | −0.4169 | 3.0987 | 3.0994 |
| (0.15, −0.452, −0.321) | −0.4099 | −0.4111 | 3.0974 | 3.0975 |
| (0.099, −0.412, −0.193) | −0.4150 | −0.4230 | 3.0980 | 3.0980 |
| (0.171, −0.268, −0.011) | −0.4091 | −0.4091 | 3.0982 | 3.0981 |
| (0.14, −0.263, 0.028) | −0.4083 | −0.4084 | 3.0998 | 3.0994 |
| (0.15, −0.202, −0.071) | −0.4089 | −0.4083 | 3.0985 | 3.0985 |
| (0.099, −0.162, 0.057) | −0.4107 | −0.4098 | 3.1009 | 3.1006 |
| (0.171, −0.268, −0.261) | −0.4109 | −0.4110 | 3.0957 | 3.0957 |
| (0.14, −0.263, −0.222) | −0.4082 | −0.4084 | 3.0970 | 3.0966 |
| (0.15, −0.202, −0.321) | −0.4146 | −0.4137 | 3.0965 | 3.0960 |
| (0.099, −0.162, −0.193) | −0.4116 | −0.4103 | 3.0985 | 3.0976 |
| (−0.495, −0.018, −0.011) | −0.4896 | −0.4896 | 3.0543 | 3.0542 |
| (0.474, −0.013, 0.028) | −0.4896 | −0.4899 | 3.0550 | 3.0550 |
| (0.484, 0.048, −0.071) | −0.4892 | −0.4892 | 3.0545 | 3.0544 |
| (0.432, 0.088, 0.057) | −0.4824 | −0.4838 | 3.0597 | 3.0598 |
| (−0.495, −0.018, 0.239) | −0.4873 | −0.4873 | 3.0534 | 3.0534 |
| (0.474, −0.013, 0.278) | −0.4866 | −0.4868 | 3.0541 | 3.0542 |
| (0.484, 0.048, 0.179) | −0.4870 | −0.4866 | 3.0544 | 3.0544 |
| (0.432, 0.088, 0.307) | −0.4793 | −0.4803 | 3.0591 | 3.0595 |
| (−0.495, −0.018, 0.489) | −0.4841 | −0.4841 | 3.0527 | 3.0527 |
| (0.474, −0.013, −0.472) | −0.4842 | −0.4847 | 3.0534 | 3.0534 |
| (0.484, 0.048, 0.429) | −0.4839 | −0.4837 | 3.0532 | 3.0533 |
| (0.432, 0.088, −0.443) | −0.4797 | −0.4810 | 3.0579 | 3.0579 |
| (−0.495, 0.232, −0.011) | −0.5003 | −0.4994 | 3.0559 | 3.0559 |
| (0.474, 0.237, 0.028) | −0.4930 | −0.4941 | 3.0570 | 3.0568 |
| (0.484, 0.298, −0.071) | −0.5021 | −0.5057 | 3.0567 | 3.0567 |
| (0.432, 0.338, 0.057) | −0.4860 | −0.4935 | 3.0623 | 3.0623 |
| (−0.495, 0.232, −0.261) | −0.5022 | −0.5014 | 3.0548 | 3.0548 |
| (0.474, 0.237, −0.222) | −0.4959 | −0.4970 | 3.0557 | 3.0555 |
| (0.484, 0.298, −0.321) | −0.5044 | −0.5078 | 3.0559 | 3.0560 |
| (0.432, 0.338, −0.193) | −0.4903 | −0.4972 | 3.0610 | 3.0608 |

Over all the bands, weighted by how near each level is to its edge, the root mean square miss is 1.8 meV. The series overshoots the calculated edges by 4 meV at most.

### Valleys and band edges

A valley is a minimum of a band's distance from the gap. Minima with a barrier of under 15 meV between them count as one valley, which is placed at a point of symmetry if it holds one, and its depth is that of its lowest point. These lie within 0.3 eV of their edge. Copies are those that symmetry makes, less any that are joined in that way, and more copies or bands hold more carriers at the same energy.

| Carriers | k | Depth (eV) | Copies | Bands |
| --- | --- | --- | --- | --- |
| holes | (0, 0, 0) | 0.000 | 1 | 1 |
| holes | (0.15, 0.25, −0.25) | 0.037 | 2 | 1 |
| holes | (0.133, −0.167, −0.333) | 0.099 | 2 | 1 |
| holes | (0, 0.5, 0) | 0.144 | 1 | 1 |
| holes | (0.217, −0.042, 0.417) | 0.216 | 2 | 1 |
| holes | (0, 0.5, 0.5) | 0.243 | 1 | 1 |
| holes | (0, 0, 0.5) | 0.264 | 1 | 1 |
| electrons | (0.5, 0, 0.5) | 0.000 | 1 | 1 |
| electrons | (0.5, 0.5, 0) | 0.006 | 1 | 1 |
| electrons | (0.5, 0.5, 0.5) | 0.051 | 1 | 2 |
| electrons | (0.5, 0, 0.5) | 0.092 | 1 | 2 |
| electrons | (0.5, 0, 0) | 0.153 | 1 | 1 |
| electrons | (0.5, 0.5, 0.5) | 0.162 | 1 | 1 |
| electrons | (0, 0, 0) | 0.272 | 1 | 1 |
| electrons | (0, 0.5, 0) | 0.299 | 1 | 1 |

The highest valence band is 0.13 eV wide among the calculated points, and the lowest conduction band 0.05 eV.

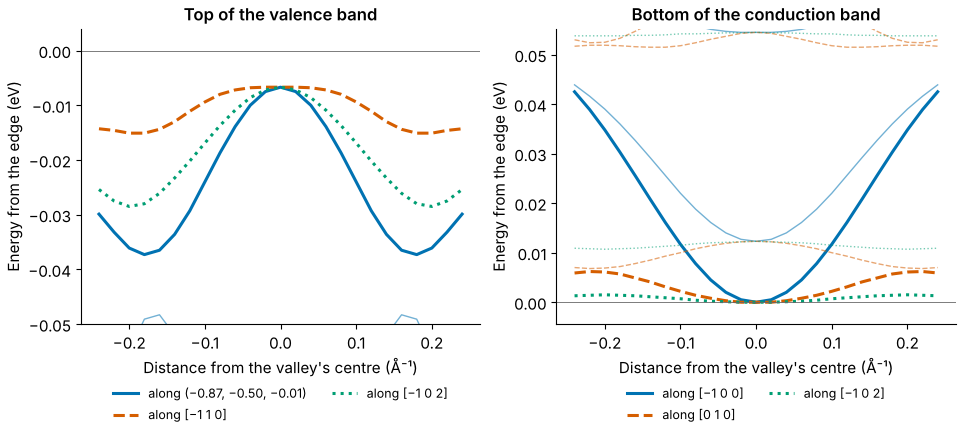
The interpolated bands of LiScAlPbBr9 (F1) near each edge, in r²SCAN, along the three principal axes of that side's conductivity. Thick lines are the band at the edge, and thin ones any of the next three that come into view. The two panels have their own scales.

The band at the holes' edge, in eV from that edge, through k = (0, 0, 0):

| Distance (Å⁻¹) | Along (−0.87, −0.50, −0.01) | Along [−1 1 0] | Along [−1 0 2] |
| --- | --- | --- | --- |
| −0.24 | −0.0299 | −0.0143 | −0.0254 |
| −0.22 | −0.0332 | −0.0146 | −0.0275 |
| −0.20 | −0.0361 | −0.0151 | −0.0285 |
| −0.18 | −0.0373 | −0.0151 | −0.0280 |
| −0.16 | −0.0365 | −0.0144 | −0.0261 |
| −0.14 | −0.0336 | −0.0130 | −0.0233 |
| −0.12 | −0.0293 | −0.0111 | −0.0202 |
| −0.10 | −0.0240 | −0.0094 | −0.0169 |
| −0.08 | −0.0187 | −0.0080 | −0.0137 |
| −0.06 | −0.0139 | −0.0072 | −0.0109 |
| −0.04 | −0.0100 | −0.0068 | −0.0086 |
| −0.02 | −0.0075 | −0.0067 | −0.0072 |
| 0.00 | −0.0067 | −0.0067 | −0.0067 |
| 0.02 | −0.0075 | −0.0067 | −0.0072 |
| 0.04 | −0.0100 | −0.0068 | −0.0086 |
| 0.06 | −0.0139 | −0.0072 | −0.0109 |
| 0.08 | −0.0187 | −0.0080 | −0.0137 |
| 0.10 | −0.0240 | −0.0094 | −0.0169 |
| 0.12 | −0.0293 | −0.0111 | −0.0202 |
| 0.14 | −0.0336 | −0.0130 | −0.0233 |
| 0.16 | −0.0365 | −0.0144 | −0.0261 |
| 0.18 | −0.0373 | −0.0151 | −0.0280 |
| 0.20 | −0.0361 | −0.0151 | −0.0285 |
| 0.22 | −0.0332 | −0.0146 | −0.0275 |
| 0.24 | −0.0299 | −0.0143 | −0.0254 |

Its rise is its mean move away from the gap at ±0.04 Å⁻¹, and a parabola has m/mₑ = 3.81 eV Å² × k² over that rise. These masses are the fitted series' at this one point, and the next section's average over all the warm carriers.

| Along | Rise (meV) | Mass (mₑ) |
| --- | --- | --- |
| (−0.87, −0.50, −0.01) | 3.30 | 1.8 |
| [−1 1 0] | 0.10 | flat |
| [−1 0 2] | 1.90 | 3.2 |

The band at the electrons' edge, in eV from that edge, through k = (0.5, 0, 0.5):

| Distance (Å⁻¹) | Along [−1 0 0] | Along [0 1 0] | Along [−1 0 2] |
| --- | --- | --- | --- |
| −0.24 | 0.0425 | 0.0059 | 0.0013 |
| −0.22 | 0.0389 | 0.0062 | 0.0014 |
| −0.20 | 0.0348 | 0.0061 | 0.0015 |
| −0.18 | 0.0303 | 0.0057 | 0.0014 |
| −0.16 | 0.0256 | 0.0049 | 0.0013 |
| −0.14 | 0.0208 | 0.0041 | 0.0011 |
| −0.12 | 0.0161 | 0.0031 | 0.0009 |
| −0.10 | 0.0117 | 0.0022 | 0.0007 |
| −0.08 | 0.0078 | 0.0014 | 0.0004 |
| −0.06 | 0.0045 | 0.0008 | 0.0002 |
| −0.04 | 0.0020 | 0.0003 | 0.0001 |
| −0.02 | 0.0005 | 0.0000 | 0.0000 |
| 0.00 | 0.0000 | 0.0000 | 0.0000 |
| 0.02 | 0.0005 | 0.0000 | 0.0000 |
| 0.04 | 0.0020 | 0.0003 | 0.0001 |
| 0.06 | 0.0045 | 0.0008 | 0.0002 |
| 0.08 | 0.0078 | 0.0014 | 0.0004 |
| 0.10 | 0.0117 | 0.0022 | 0.0007 |
| 0.12 | 0.0161 | 0.0031 | 0.0009 |
| 0.14 | 0.0208 | 0.0041 | 0.0011 |
| 0.16 | 0.0256 | 0.0049 | 0.0013 |
| 0.18 | 0.0303 | 0.0057 | 0.0014 |
| 0.20 | 0.0348 | 0.0061 | 0.0015 |
| 0.22 | 0.0389 | 0.0062 | 0.0014 |
| 0.24 | 0.0425 | 0.0059 | 0.0013 |

Its rises and masses are found in the same way. A rise that is smaller than the fit's miss gives only a rough mass.

| Along | Rise (meV) | Mass (mₑ) |
| --- | --- | --- |
| [−1 0 0] | 2.00 | 3.0 |
| [0 1 0] | 0.30 | 20 |
| [−1 0 2] | 0.10 | flat |

### Effective masses

The mass that counts for conduction averages over every valley and band that the carriers occupy. With one time τ between collisions, σ = ne²τ/m, so the calculated σ/τ and n give the tensor 1/m without any knowledge of τ.

For holes at 300 K, BoltzTraP2 returned these densities and conductivities, with σ/τ in 10¹⁶ S/(m s):

| Fermi level into the band (eV) | Holes per cm³ | xx | xy | xz | yy | yz | zz |
| --- | --- | --- | --- | --- | --- | --- | --- |
| −0.270 | 1.08×10¹⁶ | 0.0097 | 0.0041 | 0.0001 | 0.0050 | 0.0000 | 0.0005 |
| −0.250 | 2.34×10¹⁶ | 0.0211 | 0.0088 | 0.0002 | 0.0108 | 0.0000 | 0.0010 |
| −0.230 | 5.07×10¹⁶ | 0.0456 | 0.0190 | 0.0005 | 0.0234 | 0.0001 | 0.0022 |
| −0.210 | 1.10×10¹⁷ | 0.0989 | 0.0413 | 0.0010 | 0.0506 | 0.0001 | 0.0048 |
| −0.190 | 2.38×10¹⁷ | 0.2144 | 0.0894 | 0.0022 | 0.1097 | 0.0003 | 0.0104 |
| −0.170 | 5.16×10¹⁷ | 0.4646 | 0.1938 | 0.0047 | 0.2377 | 0.0006 | 0.0226 |
| −0.150 | 1.12×10¹⁸ | 1.0062 | 0.4196 | 0.0102 | 0.5148 | 0.0013 | 0.0489 |
| −0.130 | 2.42×10¹⁸ | 2.1766 | 0.9074 | 0.0220 | 1.1134 | 0.0028 | 0.1057 |
| −0.110 | 5.23×10¹⁸ | 4.6975 | 1.9572 | 0.0474 | 2.4020 | 0.0060 | 0.2275 |
| −0.090 | 1.13×10¹⁹ | 10.0874 | 4.1973 | 0.1008 | 5.1540 | 0.0130 | 0.4854 |
| −0.070 | 2.41×10¹⁹ | 21.4344 | 8.8935 | 0.2103 | 10.9328 | 0.0285 | 1.0173 |
| −0.050 | 5.07×10¹⁹ | 44.5741 | 18.3861 | 0.4204 | 22.6543 | 0.0623 | 2.0559 |

Between those rows, the 1.0×10¹⁷ holes per cm³ of a net doping of 10¹⁷ have this σ/τ, in the same unit:

```
    0.089996     0.037541     0.000914
    0.037541     0.046049     0.000113
    0.000914     0.000113     0.004383
```

Dividing by ne²/mₑ = 0.2818, also in that unit, gives 1/m in 1/mₑ:

```
    0.31937     0.13322     0.00324
    0.13322     0.16341     0.00040
    0.00324     0.00040     0.01555
```

Its principal masses are 2.5 along (0.87, 0.50, 0.01), 11 along [−1 1 0] and over 30 along [−1 0 2]. The conductivity mass of grains side by side is their harmonic mean, 6.02 mₑ. The Fermi level lies 0.212 eV from the edge, inside the gap, where one parabolic band of free electrons would hold 6.77×10¹⁵ per cm³. The density-of-states mass is therefore (1.00×10¹⁷/6.77×10¹⁵)^(2/3) = 6.02 mₑ.

With four different tenths of the k-points left out of the fit, though never the two at the edges, the conductivity mass is 6.292, 6.019, 6.556 and 6.110. Its largest change, 0.54 mₑ, is taken as the error from the sampling.

For electrons at 300 K, BoltzTraP2 returned these densities and conductivities, with σ/τ in 10¹⁶ S/(m s):

| Fermi level into the band (eV) | Electrons per cm³ | xx | xy | xz | yy | yz | zz |
| --- | --- | --- | --- | --- | --- | --- | --- |
| −0.290 | 1.34×10¹⁶ | 0.0031 | 0.0000 | 0.0000 | 0.0002 | 0.0000 | 0.0000 |
| −0.270 | 2.91×10¹⁶ | 0.0068 | 0.0000 | 0.0000 | 0.0004 | 0.0000 | 0.0001 |
| −0.250 | 6.31×10¹⁶ | 0.0147 | 0.0000 | 0.0000 | 0.0009 | 0.0000 | 0.0002 |
| −0.230 | 1.37×10¹⁷ | 0.0320 | −0.0001 | 0.0000 | 0.0020 | 0.0000 | 0.0004 |
| −0.210 | 2.97×10¹⁷ | 0.0693 | −0.0002 | 0.0001 | 0.0043 | −0.0001 | 0.0008 |
| −0.190 | 6.43×10¹⁷ | 0.1502 | −0.0004 | 0.0002 | 0.0094 | −0.0002 | 0.0018 |
| −0.170 | 1.39×10¹⁸ | 0.3253 | −0.0008 | 0.0004 | 0.0204 | −0.0005 | 0.0039 |
| −0.150 | 3.02×10¹⁸ | 0.7041 | −0.0018 | 0.0009 | 0.0441 | −0.0010 | 0.0085 |
| −0.130 | 6.53×10¹⁸ | 1.5218 | −0.0040 | 0.0018 | 0.0955 | −0.0021 | 0.0183 |
| −0.110 | 1.41×10¹⁹ | 3.2778 | −0.0086 | 0.0040 | 0.2061 | −0.0046 | 0.0395 |
| −0.090 | 3.04×10¹⁹ | 7.0083 | −0.0190 | 0.0084 | 0.4430 | −0.0097 | 0.0849 |
| −0.070 | 6.50×10¹⁹ | 14.7552 | −0.0421 | 0.0175 | 0.9432 | −0.0204 | 0.1806 |

Between those rows, the 1.0×10¹⁷ electrons per cm³ of a net doping of 10¹⁷ have this σ/τ, in the same unit:

```
    0.023365    -0.000060     0.000028
   -0.000060     0.001463    -0.000033
    0.000028    -0.000033     0.000280
```

Dividing by ne²/mₑ = 0.2818, also in that unit, gives 1/m in 1/mₑ:

```
    0.08292    -0.00021     0.00010
   -0.00021     0.00519    -0.00012
    0.00010    -0.00012     0.00099
```

Its principal masses are 12 along [1 0 0], over 30 along [0 1 0] and over 30 along [−1 0 2]. The conductivity mass of grains side by side is their harmonic mean, 33.7 mₑ, which says only that the band is flat and its carriers are localised. The Fermi level lies 0.238 eV from the edge, inside the gap, where one parabolic band of free electrons would hold 2.51×10¹⁵ per cm³. The density-of-states mass is therefore (1.00×10¹⁷/2.51×10¹⁵)^(2/3) = 11.7 mₑ.

With four different tenths of the k-points left out of the fit, though never the two at the edges, the conductivity mass is 33.71, 33.84, 33.81 and 33.78. Its largest change, 0.17 mₑ, is taken as the error from the sampling. BoltzTraP2's four fits and sums, for both carriers, took 20 s on 4 CPUs (Intel Xeon @ 2.80GHz).

Hotter carriers reach further from the edge, where a band is no longer a parabola and other valleys begin:

| Carriers | T (K) | Lightest | Middle | Heaviest | Conductivity mass | Density-of-states mass |
| --- | --- | --- | --- | --- | --- | --- |
| holes | 300 | 2.53 | 11.5 | over 30 | 6.02 | 6.02 |
| holes | 600 | 4.31 | 17.0 | over 30 | 10.1 | 5.38 |
| holes | 900 | 6.44 | 22.3 | over 30 | 14.6 | 5.04 |
| electrons | 300 | 12.1 | over 30 | over 30 | over 30 | 11.7 |
| electrons | 600 | 25.8 | over 30 | over 30 | over 30 | 10.1 |
| electrons | 900 | over 30 | over 30 | over 30 | over 30 | 8.79 |

### Polarons

A carrier in a polar crystal polarises the ions round it, and drags that cloud along. The coupling comes from the gap between the electronic permittivity ε∞ and the static one ε₀, which were calculated with the infrared response:

```
    3.688     0.012     0.004
    0.012     3.448    -0.157
    0.004    -0.157     3.492
```

```
    9.508     0.335     0.104
    0.335     6.436    -1.315
    0.104    -1.315     7.146
```

For long waves along x, y and z the longitudinal modes are the zeros of ε(ω), and each contributes a part of 1/ε∞ − 1/ε₀, here divided by three for the mean over the directions. The strongest are:

| Wave along | Energy (meV) | Frequency (THz) | Part of 1/ε∞ − 1/ε₀ |
| --- | --- | --- | --- |
| x | 33.0 | 7.99 | 0.0100 |
| z | 39.0 | 9.44 | 0.0077 |
| x | 35.4 | 8.56 | 0.0070 |
| x | 32.3 | 7.81 | 0.0064 |
| y | 31.8 | 7.68 | 0.0061 |
| y | 35.8 | 8.65 | 0.0058 |
| z | 31.7 | 7.67 | 0.0051 |
| z | 52.7 | 12.75 | 0.0043 |
| x | 25.9 | 6.26 | 0.0035 |
| y | 49.2 | 11.90 | 0.0035 |
| z | 33.0 | 7.97 | 0.0031 |
| z | 24.1 | 5.82 | 0.0029 |
| x | 14.8 | 3.57 | 0.0025 |
| y | 11.3 | 2.73 | 0.0022 |
| y | 7.3 | 1.77 | 0.0022 |
| x | 17.1 | 4.14 | 0.0021 |
| z | 9.4 | 2.27 | 0.0019 |
| x | 15.2 | 3.68 | 0.0019 |
| z | 7.3 | 1.77 | 0.0019 |
| y | 6.7 | 1.61 | 0.0019 |
| y | 14.8 | 3.57 | 0.0019 |
| x | 8.9 | 2.16 | 0.0018 |
| z | 15.3 | 3.70 | 0.0018 |
| y | 7.6 | 1.83 | 0.0018 |
| x | 51.6 | 12.47 | 0.0017 |
| z | 35.1 | 8.49 | 0.0016 |
| z | 51.8 | 12.52 | 0.0016 |
| y | 50.9 | 12.30 | 0.0016 |
| x | 49.8 | 12.04 | 0.0015 |
| y | 49.5 | 11.96 | 0.0015 |

All of them add up to 0.1490. They are replaced by the one phonon that a slow carrier would absorb as often, which is 19.0 meV at 300 K.

The electrons have a mass over 30, so they are localised already, and the models of a polaron and a hydrogen-like dopant don't apply to them.

For holes, with their conductivity mass at 300 K, Fröhlich's coupling is α = (1/ε∞ − 1/ε₀) √(m Ry/ħω) = 0.1490 × √(6.02 × 13.606/0.0190) = 9.80. Feynman's model ties the carrier by a spring to a second particle that stands for the cloud, and chooses its two frequencies v and w, in units of ω, to make the energy least. At 0 K they are 11.92 and 1.22, which binds the polaron by 248 meV. At 300 K the free energy is least for 19.65 and 4.88. The length √(ħ/mω) is 8.2 Å, so the radius is 8.2 × √(3v/(2(v² − w²))) = 2.3 Å. That is under 5 Å, no more than a few bonds, so the continuum fails: its binding isn't to be believed, and its mass and mobility aren't given. Such a carrier is likely to trap itself on one site and move by hopping.

| Carriers | T (K) | Phonon (meV) | α | v | w | Radius (Å) |
| --- | --- | --- | --- | --- | --- | --- |
| holes | 300 | 19.0 | 9.80 | 19.65 | 4.88 | 2.3 |
| holes | 600 | 19.0 | 9.77 | 28.70 | 12.13 | 2.1 |
| holes | 900 | 19.0 | 9.79 | 38.52 | 19.99 | 1.9 |

The model takes one round, parabolic band, with its mass at 300 K in every row, and one phonon, and leaves out the short-range pull of the lattice, which can trap a carrier even where the radius is large.

### The undoped crystal, and its dopants

A band holds carriers as N = 2(m kT/2πħ²)^(3/2) levels at its edge would, with m the density-of-states mass above. Heat then excites nᵢ = √(N_c N_v) exp(−E_g/2kT) of each kind. The gap is 3.458 + 2.088 = 5.546 eV, with the correction from the dielectric-dependent hybrid of r²SCAN, and is kept at its value for atoms at rest. Hybrids differ in how much exact exchange they mix in, and so in the gap. In the calculation of this polymorph's optics, HSE06 widens it by 4.313 − 3.453 = 0.860 eV. That would multiply nᵢ at 300 K by exp((2.088 − 0.860) eV/2kT), which is about 2.1×10¹⁰, and shows how uncertain nᵢ is.

| T (K) | N_c (per cm³) | N_v (per cm³) | E_g/2kT | nᵢ (per cm³) | Fermi level above the valence top (eV) |
| --- | --- | --- | --- | --- | --- |
| 300 | 1.00×10²¹ | 3.71×10²⁰ | 107.26 | 1.59×10⁻²⁶ | 2.760 |
| 600 | 2.29×10²¹ | 8.86×10²⁰ | 53.63 | 0.00728 | 2.748 |
| 900 | 3.40×10²¹ | 1.47×10²¹ | 35.75 | 6.64×10⁵ | 2.740 |

A singly charged acceptor that kept the band's shape would hold one of its holes as a hydrogen atom does. With the mean static permittivity of 7.697, it is bound by 13.606 eV × 6.02/7.697² = 1380 meV, at a radius of 0.529 Å × 7.697/6.02 = 0.68 Å. That is under 5 Å, too small for this picture, so the real level depends on the dopant and is likely to be deep.

### Limits

A mass's error bar is its largest change when a tenth of the k-points is left out of the fit. That covers the sampling alone, and not the functional or the model. Two of the holes' bands meet within 0.1 eV of the edge. The series rounds such a crossing, which can move the mass by more than its error bar. Spin–orbit coupling is left out of F1-1, though heavy elements make up much of a band edge in the run that relaxed the cell, so that side's mass is uncertain. No Boltzmann mobility is given for holes. The holes' conductivity mass is over 3 electron masses, so they would go only about an atomic spacing between collisions, and band transport doesn't describe them. No Boltzmann mobility is given for electrons. The electrons' conductivity mass is over 3 electron masses, so they would go only about an atomic spacing between collisions, and band transport doesn't describe them. Whether the crystal can be doped is a question for its defects.
